# Adsorption of small molecules: Cd5Bi6PbO18F6, polymorph F1

The nominal charges in Cd5Bi6PbO18F6 are Cd +2, Bi +5, Pb +2, O -2 and F -1.

## Set-up

The slabs are cut from F1-1, the ordering of polymorph F1 that stands for the most weight at 300 K, 60%. Its indices are those of the surface energies.

The adsorption energy is E = E_both − E_slab − E_molecule, which is negative where the molecule binds. It bears on how the crystal takes to air, and on its use as a sensor or a catalyst.

The face is (010), on its best cut. It is the upper side of the (010) slab, whose other side differs and isn't searched. It is in a slab of 144 atoms whose surface cell is 11.22 by 12.47 Å at 78.7°, with one molecule in it. The sites are searched in PET-MAD, an open machine-learned potential trained on r²SCAN, with the D3 dispersion correction added. In each try the molecule is turned at random, lowered at a random place until it touches, and relaxed together with 22 of the slab's atoms. Those over 4 Å under the top are held. So are the magnetic atoms and their nearest neighbours, out to 1.15 times each one's shortest distance, where PET-OMat had relaxed them, since PET-MAD has no spin. Any binding to them is therefore unsure, in either direction. Water is also started split, as OH and H. A molecule counts as split if its own bonds have changed. After each try the molecule is taken away and the face relaxed again. If that lies over 0.05 eV under the clean face, the molecule has also set off a change of the face, and E_slab is the changed face's energy. A try doesn't count if it gains over 6 eV, if it only swaps an H with the slab, or if the molecule or a piece of it ends over 4.5 Å from the slab.

## The search

PET-MAD returned −786.3119 eV for the clean slab, and the following for the molecules alone.

| Molecule | Energy (eV) | Bonds (Å) |
| --- | --- | --- |
| H₂O | −15.3019 | O–H 0.96, O–H 0.96 |
| CO₂ | −24.7570 | C–O 1.16, C–O 1.16 |
| CO | −16.0395 | O–C 1.13 |
| NH₃ | −20.7768 | N–H 1.01, N–H 1.01, N–H 1.01 |

### H₂O

The contacts are the shortest distance from each of the molecule's elements to the slab, and name the molecule's atom first. The height is its mean above the face's outermost atom.

| Started | Ended | Energy (eV) | E_slab (eV) | Adsorption energy (eV) | Its bonds (Å) | Closest contacts (Å) | Height (Å) | Face's largest move (Å) | Counts |
| --- | --- | --- | --- | --- | --- | --- | --- | --- | --- |
| split | whole | −802.3398 | −786.3119 | −0.726 | O–H 0.96, O–H 0.99 | H–F 1.63, O–F 2.62 | −1.10 | 0.08 | yes |
| whole | whole | −802.3367 | −786.3119 | −0.723 | O–H 0.97, O–H 0.98 | H–O 2.06, O–Bi 2.75 | −1.21 | 0.22 | yes |
| whole | whole | −802.3261 | −786.3119 | −0.712 | O–H 0.96, O–H 0.99 | H–F 1.62, O–F 2.61 | −0.82 | 0.22 | yes |
| whole | whole | −802.2527 | −786.3119 | −0.639 | O–H 0.96, O–H 0.98 | H–O 1.81, O–O 2.75 | −0.58 | 0.09 | yes |
| whole | whole | −802.1237 | −786.3119 | −0.510 | O–H 0.96, O–H 0.97 | H–O 1.87, O–O 2.79 | −0.05 | 0.05 | yes |
| whole | whole | −802.1019 | −786.3119 | −0.488 | O–H 0.96, O–H 0.99 | H–O 1.73, O–O 2.61 | 0.20 | 0.05 | yes |
| split | split | −801.8908 | −786.3119 | −0.277 | O–H 0.96 | H–O 0.98, O–Bi 2.23 | −1.05 | 0.22 | yes |
| whole | whole | −801.7889 | −786.3119 | −0.175 | O–H 0.96, O–H 0.96 | O–Bi 2.96, H–Bi 3.52 | 0.92 | 0.07 | yes |
| whole | whole | −801.6687 | −786.3119 | −0.055 | O–H 0.96, O–H 0.96 | H–O 2.62, O–O 3.10 | 2.01 | 0.03 | yes |
| split | split | −801.3991 | −786.3119 | 0.215 | O–H 0.96 | H–O 0.97, O–Bi 2.13 | −0.42 | 0.49 | yes |
| split | split | −801.0503 | −786.3119 | 0.563 | O–H 0.97 | H–O 0.98, O–O 1.58 | 0.13 | 0.47 | yes |
| split | split | −801.0173 | −786.3119 | 0.596 | O–H 0.96 | H–O 1.01, O–Bi 2.16 | −0.90 | 0.43 | yes |
| split | split | −801.0129 | −786.3119 | 0.601 | O–H 0.96 | H–O 0.97, O–Bi 2.12 | −0.86 | 0.46 | yes |
| split | split | −800.2885 | −786.3119 | 1.325 | O–H 0.97 | H–O 0.98, O–O 1.68 | −0.42 | 0.14 | yes |

### CO₂

| Started | Ended | Energy (eV) | E_slab (eV) | Adsorption energy (eV) | Its bonds (Å) | Closest contacts (Å) | Height (Å) | Face's largest move (Å) | Counts |
| --- | --- | --- | --- | --- | --- | --- | --- | --- | --- |
| whole | whole | −811.6075 | −786.3119 | −0.539 | C–O 1.16, C–O 1.16 | C–O 2.70, O–O 2.96 | −0.05 | 0.03 | yes |
| whole | whole | −811.5793 | −786.3119 | −0.510 | C–O 1.16, C–O 1.16 | C–F 2.86, O–F 3.03 | −0.30 | 0.14 | yes |
| whole | whole | −811.5379 | −786.3119 | −0.469 | C–O 1.16, C–O 1.16 | O–Bi 3.18, C–O 3.31 | 0.21 | 0.09 | yes |
| whole | whole | −811.5372 | −786.3119 | −0.468 | C–O 1.16, C–O 1.16 | O–O 3.15, C–O 3.24 | 0.24 | 0.07 | yes |
| whole | whole | −811.5343 | −786.3119 | −0.465 | C–O 1.16, C–O 1.16 | C–O 2.74, O–O 2.91 | 0.47 | 0.03 | yes |
| whole | whole | −811.4246 | −786.3119 | −0.356 | C–O 1.16, C–O 1.16 | C–O 2.90, O–O 3.06 | 1.02 | 0.03 | yes |
| whole | whole | −811.3137 | −786.3119 | −0.245 | C–O 1.16, C–O 1.16 | C–O 2.78, O–O 3.01 | 2.38 | 0.06 | yes |

### CO

| Started | Ended | Energy (eV) | E_slab (eV) | Adsorption energy (eV) | Its bonds (Å) | Closest contacts (Å) | Height (Å) | Face's largest move (Å) | Counts |
| --- | --- | --- | --- | --- | --- | --- | --- | --- | --- |
| whole | whole | −802.6176 | −786.3119 | −0.266 | O–C 1.13 | C–O 3.05, O–O 3.25 | 0.02 | 0.10 | yes |
| whole | whole | −802.6107 | −786.3119 | −0.259 | O–C 1.13 | C–Bi 3.37, O–Bi 3.38 | −0.04 | 0.09 | yes |
| whole | whole | −802.6036 | −786.3119 | −0.252 | O–C 1.13 | C–O 3.02, O–O 3.24 | 0.35 | 0.02 | yes |
| whole | whole | −802.6036 | −786.3119 | −0.252 | O–C 1.13 | C–O 3.04, O–O 3.21 | 0.39 | 0.03 | yes |
| whole | whole | −802.5940 | −786.3119 | −0.243 | O–C 1.13 | C–F 2.97, O–F 3.30 | −0.22 | 0.06 | yes |
| whole | whole | −802.5405 | −786.3119 | −0.189 | O–C 1.13 | C–O 2.68, O–O 2.99 | 0.92 | 0.02 | yes |
| whole | whole | −802.4811 | −786.3119 | −0.130 | O–C 1.13 | C–O 3.43, O–O 4.05 | 1.35 | 0.06 | yes |

### NH₃

| Started | Ended | Energy (eV) | E_slab (eV) | Adsorption energy (eV) | Its bonds (Å) | Closest contacts (Å) | Height (Å) | Face's largest move (Å) | Counts |
| --- | --- | --- | --- | --- | --- | --- | --- | --- | --- |
| whole | whole | −807.8802 | −786.3119 | −0.792 | N–H 1.01, N–H 1.01, N–H 1.02 | H–O 2.32, N–Bi 2.73 | −0.82 | 0.20 | yes |
| whole | whole | −807.7901 | −786.3119 | −0.701 | N–H 1.01, N–H 1.01, N–H 1.01 | H–F 2.37, N–Bi 2.81 | −0.87 | 0.31 | yes |
| whole | whole | −807.7899 | −786.3119 | −0.701 | N–H 1.01, N–H 1.01, N–H 1.01 | H–F 2.36, N–Bi 2.79 | −0.84 | 0.34 | yes |
| whole | whole | −807.5667 | −786.3119 | −0.478 | N–H 1.01, N–H 1.01, N–H 1.01 | H–F 2.52, N–Bi 2.93 | 0.25 | 0.05 | yes |
| whole | whole | −807.5582 | −786.3119 | −0.470 | N–H 1.01, N–H 1.01, N–H 1.02 | H–O 2.04, N–O 2.80 | 0.49 | 0.06 | yes |
| whole | whole | −807.3592 | −786.3119 | −0.271 | N–H 1.01, N–H 1.01, N–H 1.02 | H–O 2.07, N–O 3.01 | 0.57 | 0.03 | yes |
| whole | whole | −807.2109 | −786.3119 | −0.122 | N–H 1.01, N–H 1.01, N–H 1.01 | H–O 2.30, N–O 2.48 | 1.56 | 0.03 | yes |

For the most strongly bound try, NH₃, E = −807.8802 − (−786.3119) − (−20.7768) = −0.792 eV. The whole search took 9 minutes on a machine with 60 CPU cores.

## Result

| Molecule | PET-MAD (eV) | Closest contacts (Å) |
| --- | --- | --- |
| NH₃ | −0.79 | H–O 2.32, N–Bi 2.73 |
| H₂O | −0.73 | H–F 1.63, O–F 2.62 |
| CO₂ | −0.54 | C–O 2.70, O–O 2.96 |
| H₂O, split | −0.28 | H–O 0.98, O–Bi 2.23 |
| CO | −0.27 | C–O 3.05, O–O 3.25 |

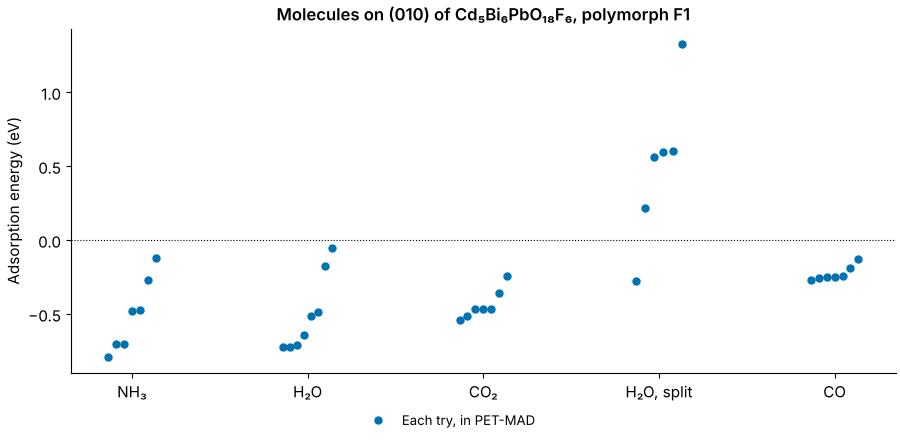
The adsorption energy at the end of each try that counts. Below zero the molecule is bound.

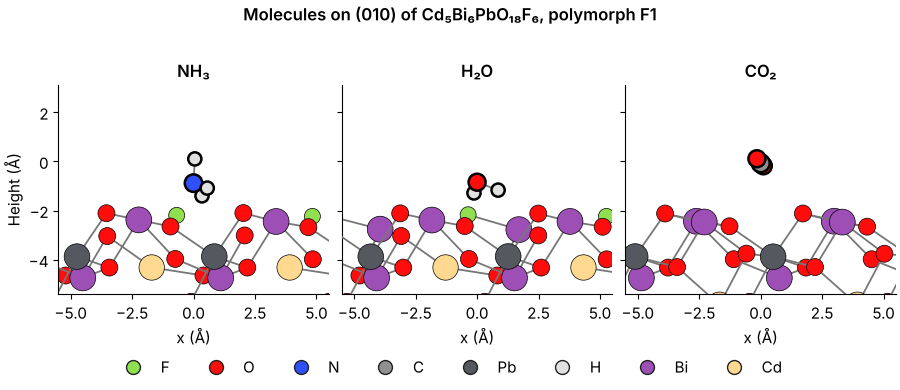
The geometries of the most strongly bound molecules in PET-MAD, seen along y, with a slice of the slab 7.2 Å deep. The molecule's atoms have heavy outlines and are drawn in front, and heights are from the face's outermost atom, which can lie outside the slice.

## Limits

These are static energies at 0 K for one molecule in each cell, with no zero-point energy or entropy. No barrier to splitting was calculated, and a search from random starts can miss the lowest site. Molecules with a spin, such as O₂, were left out, as PET-MAD has none. CO₂ was only started straight, and its lowest try stayed nearly so. Bent and bonded to the face, it might bind far more strongly. Spin–orbit coupling is left out, though it is strong in Pb and Bi. No try has a value in DFT, so these have no error bar.

## Warnings and later runs

These are from the report's output for this calculation, and apply here too.

PET-MAD usually overbinds CO₂. On other faces, DFT bound it more weakly in 95% of 257 checks, by a median of 0.15 eV, or 28%.
